# Thermoelectric transport: Na5Zn3CuSi3Se3Cl18, polymorph F3

The bands are VASP's, in r²SCAN, with a Hubbard U where the polymorph has one.

The nominal charges in Na5Zn3CuSi3Se3Cl18 are Na +1, Zn +2, Cu +1, Si +4, Se -2 and Cl -1.

## Thermoelectric transport in Na5Zn3CuSi3Se3Cl18 (F3)

The values are those of state F3-1, which stands for the polymorph. The bands, and any rates of scattering, are those of the calculation of the carriers.

### From the bands alone

The Seebeck coefficient S is the mean entropy that a carrier takes with it, over its charge. It depends on how the time between collisions changes with energy, and not on its size, so with few carriers, all of one kind, the bands nearly settle it. Rigid bands are filled to each doping. Two simple models show how much it hangs on the scattering: one time for all carriers, and a rate in proportion to the density of states, as sound waves give. σ/τ is the conductivity for each second of that one time. A mean S is tr(σS)/tr σ, in which each direction counts by its conductivity, so off-diagonal terms can put it outside the three entries shown. The second model's rate can turn the sign of S, which is that model's doing and no prediction. Where heat excites about as many carriers as the doping gives, electrons and holes cancel in S, which then hangs on the gap and on the ratio of their times.

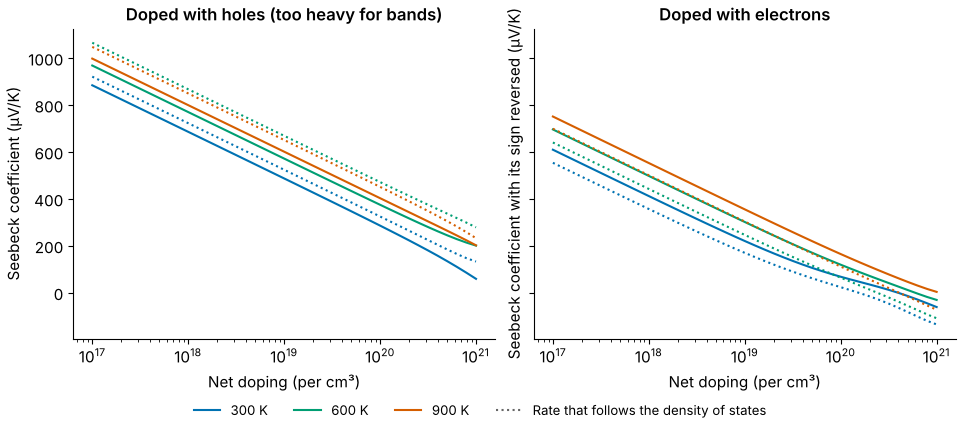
The Seebeck coefficient of Na5Zn3CuSi3Se3Cl18 (F3) from its bands alone, for grains side by side. Solid lines give every carrier the same time between collisions, and dotted ones a rate of scattering in proportion to the density of states. Where the carriers are too heavy for bands, the values are only formal.

With holes, which are too heavy for band transport, so that these are formal values, BoltzTraP2's sums give the following, with S in μV/K:

| T (K) | Net doping per cm³ | Fermi level into the band (eV) | S xx | S yy | S zz | Mean S | Mean S in the second model | σ/τ (S/(m s)) |
| --- | --- | --- | --- | --- | --- | --- | --- | --- |
| 300 | 10¹⁷ | −0.250 | +886 | +858 | +858 | +884 | +921 | 1.40×10¹³ |
| 300 | 3×10¹⁷ | −0.222 | +791 | +763 | +764 | +789 | +826 | 4.20×10¹³ |
| 300 | 10¹⁸ | −0.191 | +687 | +659 | +660 | +686 | +722 | 1.40×10¹⁴ |
| 300 | 3×10¹⁸ | −0.163 | +592 | +565 | +565 | +591 | +628 | 4.19×10¹⁴ |
| 300 | 10¹⁹ | −0.131 | +488 | +461 | +461 | +487 | +524 | 1.39×10¹⁵ |
| 300 | 3×10¹⁹ | −0.103 | +393 | +365 | +366 | +392 | +429 | 4.16×10¹⁵ |
| 300 | 10²⁰ | −0.071 | +287 | +259 | +260 | +286 | +325 | 1.35×10¹⁶ |
| 300 | 3×10²⁰ | −0.040 | +186 | +156 | +157 | +185 | +229 | 3.78×10¹⁶ |
| 300 | 10²¹ | +0.003 | +61 | +18 | +19 | +59 | +132 | 8.98×10¹⁶ |
| 600 | 10¹⁷ | −0.511 | +972 | +870 | +869 | +968 | +1065 | 1.06×10¹³ |
| 600 | 3×10¹⁷ | −0.454 | +877 | +775 | +774 | +874 | +971 | 3.17×10¹³ |
| 600 | 10¹⁸ | −0.392 | +774 | +672 | +671 | +770 | +867 | 1.06×10¹⁴ |
| 600 | 3×10¹⁸ | −0.335 | +679 | +577 | +576 | +675 | +772 | 3.16×10¹⁴ |
| 600 | 10¹⁹ | −0.273 | +575 | +473 | +472 | +572 | +669 | 1.05×10¹⁵ |
| 600 | 3×10¹⁹ | −0.216 | +481 | +378 | +377 | +477 | +574 | 3.15×10¹⁵ |
| 600 | 10²⁰ | −0.152 | +378 | +272 | +271 | +375 | +471 | 1.04×10¹⁶ |
| 600 | 3×10²⁰ | −0.090 | +288 | +171 | +169 | +284 | +379 | 3.05×10¹⁶ |
| 600 | 10²¹ | −0.008 | +204 | +42 | +39 | +200 | +278 | 9.78×10¹⁶ |
| 900 | 10¹⁷ | −0.776 | +1000 | +883 | +879 | +998 | +1048 | 1.15×10¹³ |
| 900 | 3×10¹⁷ | −0.691 | +906 | +789 | +785 | +903 | +953 | 3.45×10¹³ |
| 900 | 10¹⁸ | −0.598 | +802 | +685 | +681 | +799 | +849 | 1.15×10¹⁴ |
| 900 | 3×10¹⁸ | −0.512 | +707 | +590 | +586 | +705 | +755 | 3.45×10¹⁴ |
| 900 | 10¹⁹ | −0.419 | +603 | +486 | +482 | +601 | +651 | 1.15×10¹⁵ |
| 900 | 3×10¹⁹ | −0.333 | +509 | +391 | +387 | +506 | +556 | 3.46×10¹⁵ |
| 900 | 10²⁰ | −0.237 | +405 | +286 | +282 | +403 | +451 | 1.15×10¹⁶ |
| 900 | 3×10²⁰ | −0.146 | +311 | +187 | +182 | +308 | +353 | 3.49×10¹⁶ |
| 900 | 10²¹ | −0.028 | +203 | +68 | +58 | +202 | +232 | 1.24×10¹⁷ |

With four different tenths of the k-points left out of the fit, the mean S at 300 K and 10¹⁹ holes per cm³ is +486.8, +486.8, +486.9 and +486.8.

With electrons, BoltzTraP2's sums give the following, with S in μV/K:

| T (K) | Net doping per cm³ | Fermi level into the band (eV) | S xx | S yy | S zz | Mean S | Mean S in the second model | σ/τ (S/(m s)) |
| --- | --- | --- | --- | --- | --- | --- | --- | --- |
| 300 | 10¹⁷ | −0.119 | −610 | −608 | −609 | −609 | −554 | 4.91×10¹⁵ |
| 300 | 3×10¹⁷ | −0.091 | −516 | −513 | −515 | −515 | −459 | 1.47×10¹⁶ |
| 300 | 10¹⁸ | −0.059 | −413 | −410 | −411 | −412 | −357 | 4.90×10¹⁶ |
| 300 | 3×10¹⁸ | −0.029 | −320 | −317 | −318 | −319 | −265 | 1.46×10¹⁷ |
| 300 | 10¹⁹ | +0.008 | −221 | −218 | −220 | −220 | −170 | 4.81×10¹⁷ |
| 300 | 3×10¹⁹ | +0.052 | −139 | −137 | −139 | −139 | −93 | 1.39×10¹⁸ |
| 300 | 10²⁰ | +0.127 | −69 | −64 | −68 | −68 | −23 | 3.93×10¹⁸ |
| 300 | 3×10²⁰ | +0.222 | −24 | 0 | −12 | −15 | +43 | 6.96×10¹⁸ |
| 300 | 10²¹ | +0.319 | +41 | +103 | +75 | +62 | +136 | 5.14×10¹⁸ |
| 600 | 10¹⁷ | −0.302 | −699 | −690 | −695 | −696 | −640 | 3.72×10¹⁵ |
| 600 | 3×10¹⁷ | −0.245 | −605 | −595 | −601 | −601 | −545 | 1.12×10¹⁶ |
| 600 | 10¹⁸ | −0.183 | −501 | −492 | −497 | −498 | −442 | 3.71×10¹⁶ |
| 600 | 3×10¹⁸ | −0.125 | −407 | −397 | −403 | −403 | −348 | 1.11×10¹⁷ |
| 600 | 10¹⁹ | −0.060 | −305 | −295 | −301 | −301 | −246 | 3.62×10¹⁷ |
| 600 | 3×10¹⁹ | +0.005 | −215 | −204 | −210 | −211 | −156 | 1.03×10¹⁸ |
| 600 | 10²⁰ | +0.090 | −125 | −110 | −118 | −119 | −64 | 2.83×10¹⁸ |
| 600 | 3×10²⁰ | +0.184 | −56 | −29 | −41 | −44 | +17 | 5.19×10¹⁸ |
| 600 | 10²¹ | +0.301 | +9 | +64 | +35 | +31 | +109 | 5.24×10¹⁸ |
| 900 | 10¹⁷ | −0.525 | −758 | −741 | −749 | −751 | −699 | 2.29×10¹⁵ |
| 900 | 3×10¹⁷ | −0.440 | −663 | −647 | −655 | −656 | −604 | 6.86×10¹⁵ |
| 900 | 10¹⁸ | −0.347 | −560 | −543 | −551 | −552 | −500 | 2.28×10¹⁶ |
| 900 | 3×10¹⁸ | −0.261 | −465 | −449 | −457 | −458 | −406 | 6.81×10¹⁶ |
| 900 | 10¹⁹ | −0.166 | −362 | −345 | −354 | −355 | −303 | 2.23×10¹⁷ |
| 900 | 3×10¹⁹ | −0.077 | −270 | −252 | −261 | −262 | −210 | 6.38×10¹⁷ |
| 900 | 10²⁰ | +0.028 | −174 | −153 | −163 | −164 | −111 | 1.82×10¹⁸ |
| 900 | 3×10²⁰ | +0.136 | −94 | −66 | −79 | −82 | −24 | 3.72×10¹⁸ |
| 900 | 10²¹ | +0.278 | −25 | +24 | +2 | −3 | +73 | 4.89×10¹⁸ |

With four different tenths of the k-points left out of the fit, the mean S at 300 K and 10¹⁹ electrons per cm³ is −219.9, −220.1, −219.7 and −219.9.

### Limits

The error bar on a Seebeck coefficient from the bands alone is its largest change when a tenth of the k-points is left out of the fit. That covers the sampling alone, and not the functional or the model. No power factor is given for holes. The holes' conductivity mass is over 3 electron masses, so they would go only about an atomic spacing between collisions, and band transport doesn't describe them. No power factor is given for electrons. It would need the static permittivity and the elastic constants of this cell from DFT. The holes are so heavy that they may hop, and the Seebeck coefficient of a band then doesn't apply. The bands are taken as rigid, and as they are at 0 K. Whether the crystal can be doped so far, or survives these temperatures, isn't decided here.
